# The orderings of Cs3MgZnNiF9 on framework F1

The nominal charges in Cs3MgZnNiF9 are Cs +1, Mg +2, Zn +2, Ni +2 and F -1. This lists ways in which its elements can be arranged on one framework, each relaxed, atoms and cell together. These energies come from a learned interatomic potential, not from DFT, and are for static structures at zero pressure.

Framework F1 was taken from state S1. In its cell of 60 atoms, Mg, Ni and Zn share sites, which gives 34650 arrangements. With the shared sites taken as alike it has space group R-3m, and 8 symmetry operations map the cell on itself. Symmetry leaves 4389 distinct ones, and all were relaxed.

The mean cell, in Å and degrees: a 8.182, b 10.580, c 11.899, α 81.5, β 72.3, γ 77.6
Its other atoms, in fractional coordinates:
Cs 0.854 0.143 0.285
Cs 0.625 0.750 0.875
Cs 0.146 0.856 0.715
Cs 0.104 0.644 0.035
Cs 0.875 0.250 0.625
Cs 0.395 0.357 0.465
Cs 0.355 0.143 0.785
Cs 0.125 0.750 0.375
Cs 0.646 0.857 0.215
Cs 0.605 0.643 0.535
Cs 0.375 0.250 0.125
Cs 0.896 0.356 0.965
F 0.000 0.000 0.500
F 0.250 0.000 0.250
F 0.125 0.250 0.374
F 0.027 0.899 0.151
F 0.740 0.899 0.438
F 0.384 0.612 0.795
F 0.973 0.101 0.849
F 0.260 0.101 0.562
F 0.616 0.388 0.206
F 0.249 0.500 0.250
F 0.500 0.500 0.000
F 0.375 0.750 0.125
F 0.278 0.399 0.902
F 0.989 0.400 0.188
F 0.633 0.113 0.544
F 0.223 0.601 0.599
F 0.509 0.601 0.312
F 0.867 0.887 0.955
F 0.500 0.000 0.000
F 0.750 0.000 0.750
F 0.625 0.250 0.876
F 0.527 0.900 0.651
F 0.240 0.899 0.938
F 0.883 0.612 0.294
F 0.473 0.101 0.349
F 0.760 0.100 0.062
F 0.117 0.387 0.705
F 0.751 0.500 0.750
F 0.000 0.500 0.500
F 0.875 0.750 0.625
F 0.776 0.400 0.401
F 0.491 0.399 0.688
F 0.134 0.112 0.045
F 0.722 0.601 0.099
F 0.010 0.601 0.812
F 0.366 0.888 0.456
The shared sites:
1 0.475 0.561 0.159
2 0.274 0.939 0.091
3 0.725 0.061 0.909
4 0.525 0.439 0.842
5 0.500 0.000 0.500
6 0.749 0.500 0.250
7 0.000 0.000 0.000
8 0.251 0.500 0.750
9 0.774 0.939 0.591
10 0.226 0.061 0.408
11 0.023 0.439 0.341
12 0.977 0.561 0.659

Each line gives the elements on the shared sites in that order, the space group before relaxing if it isn't P1, the number of arrangements that symmetry makes the same as this one, the relaxed volume in Å³/atom, and the energy in meV per atom above the lowest state of Cs3MgZnNiF9 that the search found. These are the 100 lowest of the 4389, in no order.

Zn Mg Mg Ni Ni Ni Zn Ni Zn Mg Mg Zn, ×8, 15.88, +1.9
Zn Mg Mg Mg Ni Ni Zn Ni Ni Zn Mg Zn, ×8, 15.88, +1.9
Zn Mg Mg Mg Ni Ni Ni Zn Zn Ni Zn Mg, ×8, 15.88, +1.9
Zn Mg Mg Mg Ni Ni Ni Ni Mg Zn Zn Zn, ×8, 15.88, +0.1
Zn Mg Zn Zn Ni Mg Ni Ni Ni Mg Mg Zn, ×8, 15.90, +2.0
Zn Mg Mg Mg Ni Ni Zn Ni Zn Mg Ni Zn, ×8, 15.88, +1.9
Zn Zn Mg Mg Ni Ni Mg Ni Ni Zn Mg Zn, ×8, 15.90, +2.0
Zn Mg Mg Zn Ni Ni Ni Ni Mg Zn Mg Zn, ×8, 15.88, +0.1
Mg Mg Mg Mg Ni Ni Ni Zn Ni Zn Zn Zn, ×8, 15.88, +2.0
Zn Mg Mg Mg Ni Ni Ni Zn Ni Zn Zn Mg, ×8, 15.88, +2.0
Ni Mg Mg Mg Mg Ni Ni Ni Zn Zn Zn Zn, ×8, 15.90, +2.0
Zn Mg Ni Zn Ni Mg Ni Ni Zn Zn Mg Mg, ×8, 15.90, +2.0
Zn Mg Mg Zn Ni Mg Ni Ni Mg Zn Zn Ni, ×8, 15.89, +1.9
Zn Mg Zn Zn Ni Mg Ni Ni Mg Mg Zn Ni, ×8, 15.90, +1.9
Zn Mg Mg Mg Ni Ni Ni Zn Zn Zn Ni Mg, ×8, 15.88, +1.9
Zn Mg Zn Mg Ni Ni Ni Zn Zn Mg Ni Mg, ×8, 15.88, +2.0
Zn Mg Mg Zn Ni Ni Ni Ni Mg Mg Zn Zn, C2/m, ×2, 15.88, 0.0
Zn Mg Zn Ni Ni Ni Ni Mg Mg Mg Zn Zn, ×8, 15.89, +1.9
Zn Ni Mg Mg Ni Mg Ni Ni Zn Zn Zn Mg, ×8, 15.90, +1.9
Mg Mg Ni Zn Zn Ni Ni Ni Zn Mg Mg Zn, ×8, 15.88, +2.0
Zn Ni Mg Zn Ni Mg Ni Ni Zn Zn Mg Mg, ×8, 15.90, +2.0
Zn Mg Zn Zn Ni Ni Ni Mg Mg Mg Ni Zn, ×8, 15.90, +1.9
Zn Mg Zn Mg Ni Ni Ni Ni Mg Zn Mg Zn, R3m, ×2, 15.88, +0.2
Zn Zn Mg Mg Ni Ni Ni Mg Mg Zn Ni Zn, ×8, 15.90, +1.9
Zn Mg Zn Mg Ni Ni Mg Ni Zn Mg Ni Zn, ×8, 15.90, +2.0
Zn Mg Mg Mg Mg Ni Ni Ni Zn Zn Ni Zn, ×8, 15.90, +1.8
Zn Mg Zn Ni Ni Ni Mg Ni Zn Mg Mg Zn, ×8, 15.90, +1.9
Zn Mg Mg Ni Mg Ni Ni Ni Zn Zn Mg Zn, ×8, 15.89, +1.9
Mg Mg Zn Mg Ni Ni Ni Ni Zn Mg Zn Zn, P-1, ×4, 15.88, 0.0
Mg Mg Mg Zn Ni Ni Ni Mg Ni Zn Zn Zn, ×8, 15.89, +1.9
Zn Zn Zn Ni Ni Ni Ni Mg Mg Mg Mg Zn, ×8, 15.90, +1.9
Mg Mg Mg Mg Ni Ni Ni Ni Zn Zn Zn Zn, P-1, ×4, 15.88, 0.0
Zn Mg Zn Mg Ni Ni Mg Ni Ni Zn Mg Zn, ×8, 15.89, +1.9
Zn Mg Mg Mg Ni Ni Ni Ni Zn Zn Zn Mg, P-1, ×4, 15.88, 0.0
Zn Mg Zn Ni Ni Mg Ni Ni Mg Zn Zn Mg, ×8, 15.89, +2.0
Zn Mg Mg Zn Ni Ni Ni Ni Zn Zn Mg Mg, P-1, ×4, 15.88, 0.0
Zn Mg Zn Zn Ni Ni Mg Ni Ni Mg Mg Zn, ×8, 15.90, +2.0
Zn Mg Mg Mg Ni Ni Ni Zn Mg Zn Ni Zn, ×8, 15.88, +1.9
Zn Mg Mg Zn Mg Ni Ni Ni Zn Mg Ni Zn, ×8, 15.90, +2.0
Zn Zn Mg Mg Ni Mg Ni Ni Mg Zn Zn Ni, ×8, 15.90, +2.0
Zn Ni Mg Mg Ni Mg Ni Ni Mg Zn Zn Zn, ×8, 15.90, +1.9
Zn Mg Ni Zn Ni Ni Ni Mg Zn Mg Mg Zn, ×8, 15.90, +1.9
Zn Zn Mg Mg Ni Mg Ni Ni Zn Ni Mg Zn, ×8, 15.90, +2.0
Zn Ni Mg Zn Ni Mg Ni Ni Mg Zn Mg Zn, ×8, 15.90, +1.9
Zn Mg Mg Ni Mg Ni Ni Ni Zn Mg Zn Zn, ×8, 15.90, +2.0
Zn Zn Mg Ni Ni Mg Ni Ni Zn Mg Mg Zn, ×8, 15.90, +2.0
Zn Zn Mg Mg Ni Mg Ni Ni Ni Zn Mg Zn, ×8, 15.90, +1.9
Zn Zn Ni Mg Ni Mg Ni Ni Zn Mg Mg Zn, ×8, 15.90, +2.0
Ni Zn Mg Mg Ni Mg Ni Ni Mg Zn Zn Zn, ×8, 15.90, +2.0
Zn Mg Mg Zn Ni Mg Ni Ni Zn Zn Mg Ni, ×8, 15.90, +1.9
Zn Mg Mg Zn Ni Ni Ni Mg Zn Ni Mg Zn, ×8, 15.90, +2.0
Zn Mg Mg Zn Zn Ni Ni Ni Mg Mg Ni Zn, ×8, 15.88, +1.9
Zn Mg Zn Zn Ni Mg Ni Ni Zn Mg Mg Ni, ×8, 15.90, +2.0
Zn Mg Mg Mg Ni Ni Ni Mg Ni Zn Zn Zn, ×8, 15.90, +2.0
Zn Mg Mg Ni Zn Ni Ni Ni Mg Mg Zn Zn, ×8, 15.88, +1.9
Zn Mg Zn Mg Ni Ni Mg Ni Ni Zn Zn Mg, ×8, 15.90, +1.9
Zn Mg Mg Zn Ni Ni Ni Mg Ni Zn Mg Zn, ×8, 15.89, +1.9
Zn Mg Mg Mg Ni Ni Ni Ni Zn Zn Mg Zn, ×8, 15.88, +0.1
Zn Mg Zn Mg Ni Ni Ni Ni Zn Mg Mg Zn, ×8, 15.88, +0.1
Zn Mg Zn Mg Ni Mg Ni Ni Zn Mg Zn Ni, ×8, 15.89, +2.0
Zn Mg Mg Mg Ni Ni Ni Mg Zn Ni Zn Zn, ×8, 15.90, +1.9
Zn Mg Mg Mg Ni Mg Ni Ni Zn Zn Zn Ni, ×8, 15.90, +1.9
Zn Mg Mg Zn Ni Ni Zn Ni Zn Mg Mg Ni, ×8, 15.88, +1.9
Zn Mg Mg Mg Ni Ni Ni Ni Zn Mg Zn Zn, ×8, 15.88, 0.0
Zn Mg Zn Ni Zn Ni Ni Ni Mg Mg Mg Zn, ×8, 15.88, +1.8
Zn Mg Zn Mg Zn Ni Ni Ni Mg Mg Ni Zn, ×8, 15.88, +1.9
Zn Mg Mg Zn Zn Ni Ni Ni Zn Mg Mg Ni, ×8, 15.88, +2.0
Zn Mg Zn Ni Ni Ni Zn Ni Mg Mg Mg Zn, ×8, 15.88, +1.9
Zn Mg Zn Mg Ni Ni Ni Mg Zn Mg Ni Zn, ×8, 15.90, +1.9
Zn Zn Mg Mg Ni Ni Mg Ni Mg Zn Ni Zn, ×8, 15.90, +1.9
Zn Mg Mg Mg Ni Ni Ni Mg Zn Zn Ni Zn, ×8, 15.90, +1.8
Zn Mg Mg Mg Ni Ni Zn Ni Zn Mg Zn Ni, ×8, 15.88, +1.9
Zn Mg Zn Ni Ni Mg Ni Ni Mg Mg Zn Zn, ×8, 15.89, +1.8
Zn Zn Mg Ni Ni Ni Mg Ni Mg Zn Mg Zn, ×8, 15.90, +1.9
Zn Mg Mg Zn Ni Ni Ni Ni Zn Mg Mg Zn, ×8, 15.88, 0.0
Zn Mg Zn Zn Ni Ni Mg Ni Mg Mg Ni Zn, ×8, 15.90, +2.0
Zn Mg Mg Zn Ni Ni Mg Ni Mg Zn Ni Zn, ×8, 15.90, +1.9
Zn Zn Mg Mg Ni Ni Ni Ni Zn Mg Mg Zn, C2/m, ×2, 15.88, +0.1
Mg Mg Zn Zn Zn Ni Ni Ni Ni Mg Mg Zn, ×8, 15.88, +2.0
Zn Mg Mg Mg Ni Ni Ni Zn Zn Mg Ni Zn, ×8, 15.88, +2.0
Zn Mg Zn Ni Ni Ni Mg Ni Mg Mg Zn Zn, ×8, 15.90, +1.9
Mg Mg Zn Zn Ni Mg Ni Ni Ni Mg Zn Zn, ×8, 15.90, +2.0
Mg Mg Mg Mg Ni Ni Zn Ni Ni Zn Zn Zn, ×8, 15.88, +1.9
Zn Mg Mg Mg Ni Ni Zn Ni Ni Zn Zn Mg, ×8, 15.88, +2.0
Zn Zn Mg Mg Ni Mg Ni Ni Mg Zn Ni Zn, ×8, 15.90, +1.9
Mg Mg Mg Mg Ni Ni Zn Ni Zn Zn Ni Zn, ×8, 15.88, +1.9
Mg Mg Zn Ni Zn Ni Ni Ni Zn Mg Mg Zn, ×8, 15.88, +2.0
Mg Mg Zn Zn Ni Mg Ni Ni Ni Zn Mg Zn, ×8, 15.90, +1.9
Zn Mg Zn Ni Ni Ni Mg Ni Mg Zn Mg Zn, ×8, 15.89, +1.9
Zn Mg Zn Ni Zn Ni Ni Ni Zn Mg Mg Mg, ×8, 15.88, +2.0
Zn Mg Zn Zn Ni Ni Mg Ni Zn Mg Mg Ni, ×8, 15.90, +1.9
Zn Ni Mg Zn Ni Ni Ni Mg Mg Zn Mg Zn, ×8, 15.89, +1.9
Zn Ni Zn Zn Ni Ni Ni Mg Mg Mg Mg Zn, ×8, 15.90, +1.9
Mg Mg Zn Mg Ni Mg Ni Ni Zn Ni Zn Zn, ×8, 15.90, +2.0
Zn Mg Mg Zn Ni Ni Mg Ni Zn Zn Mg Ni, ×8, 15.90, +2.0
Zn Mg Zn Mg Ni Ni Mg Ni Mg Zn Ni Zn, ×8, 15.89, +1.9
Zn Mg Zn Mg Ni Mg Ni Ni Zn Ni Zn Mg, ×8, 15.89, +1.9
Zn Ni Zn Mg Ni Ni Ni Mg Mg Mg Zn Zn, ×8, 15.90, +1.9
Zn Zn Mg Ni Ni Ni Zn Ni Mg Mg Mg Zn, ×8, 15.88, +2.0
Zn Zn Mg Mg Ni Ni Zn Ni Mg Mg Ni Zn, ×8, 15.88, +2.0

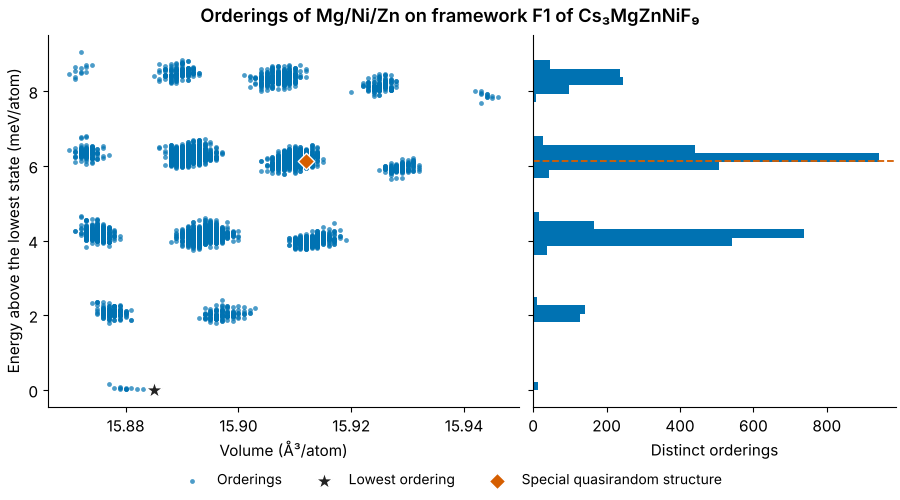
The 4,389 distinct orderings of Mg/Ni/Zn in the 60-atom cell of framework F1 lie from 0.0 to +9.1 meV/atom once relaxed. The special quasirandom structure lies at +6.1. The mean over all arrangements is +5.5.
